# The orderings of KTlV6Ag2Au2O18 on framework F4

The nominal charges in KTlV6Ag2Au2O18 are K +1, Tl +1, V +5, Ag +1, Au +1 and O -2. This lists ways in which its elements can be arranged on one framework, each relaxed, atoms and cell together. These energies come from a learned interatomic potential, not from DFT, and are for static structures at zero pressure.

Framework F4 was taken from state S3247. In its cell of 60 atoms, K, Ag, Au and Tl share sites, which gives 207900 arrangements. With the shared sites taken as alike it has space group Pm, and 4 symmetry operations map the cell on itself. 1203 distinct ones were relaxed. A lattice cluster expansion proposed most of them, by importance sampling, but every energy is the potential's own. In 961 the atoms left the framework as they relaxed.

The mean cell, in Å and degrees: a 6.293, b 10.361, c 14.998, α 86.3, β 92.0, γ 71.7
Its other atoms, in fractional coordinates:
V 0.683 0.761 0.507
V 0.712 0.690 0.817
V 0.696 0.729 0.153
V 0.928 0.304 0.192
V 0.470 0.201 0.507
V 0.931 0.258 0.831
V 0.182 0.760 0.510
V 0.204 0.707 0.814
V 0.190 0.738 0.150
V 0.420 0.316 0.198
V 0.976 0.196 0.505
V 0.438 0.243 0.829
O 0.014 0.090 0.840
O 0.624 0.871 0.092
O 0.550 0.042 0.495
O 0.905 0.814 0.550
O 0.745 0.609 0.087
O 0.668 0.784 0.399
O 0.959 0.716 0.210
O 0.659 0.786 0.731
O 0.956 0.712 0.873
O 0.784 0.542 0.789
O 0.764 0.599 0.526
O 0.898 0.388 0.278
O 0.472 0.216 0.616
O 0.009 0.145 0.226
O 0.160 0.297 0.781
O 0.684 0.268 0.468
O 0.915 0.302 0.931
O 0.163 0.333 0.135
O 0.525 0.072 0.833
O 0.103 0.889 0.100
O 0.059 0.044 0.484
O 0.412 0.813 0.546
O 0.244 0.632 0.074
O 0.158 0.780 0.400
O 0.451 0.724 0.210
O 0.138 0.825 0.738
O 0.457 0.712 0.871
O 0.267 0.572 0.767
O 0.270 0.594 0.532
O 0.363 0.422 0.274
O 0.986 0.195 0.610
O 0.507 0.165 0.246
O 0.652 0.302 0.780
O 0.178 0.275 0.468
O 0.426 0.286 0.930
O 0.651 0.336 0.139
The shared sites:
1 0.811 0.003 0.686
2 0.037 0.538 0.364
3 0.053 0.462 0.643
4 0.071 0.491 0.993
5 0.085 0.970 0.310
6 0.067 0.981 0.972
7 0.330 0.993 0.684
8 0.541 0.537 0.366
9 0.556 0.454 0.645
10 0.565 0.482 0.988
11 0.583 0.972 0.310
12 0.584 0.965 0.962

Each line gives the elements on the shared sites in that order, the space group before relaxing if it isn't P1, the number of arrangements that symmetry makes the same as this one, the relaxed volume in Å³/atom, and the energy in meV per atom above the lowest state of KTlV6Ag2Au2O18 that the search found. These are the 100 lowest of the 1203, in no order.

Tl Au Ag Ag Au K Au K Ag Ag Tl Au, ×4, 15.65, +59.1, left the framework
Tl Au Tl Ag K Au Ag Au Ag Ag K Au, Cm, ×2, 15.86, +55.3, left the framework
Au Ag K Au Ag Tl Au Tl Ag Ag K Au, ×4, 14.72, +57.8, left the framework
Tl Ag Ag Ag Au Tl Au K K Ag Au Au, ×4, 15.40, +58.7, left the framework
Ag Au Ag Au Tl K Ag Au Ag Au Tl K, Pm, ×1, 15.38, +58.3, left the framework
Au Ag Ag Au Au Tl Tl Ag Ag K Au K, ×4, 15.45, +58.7, left the framework
Au Ag Ag Ag Au Tl K K Ag Au Au Tl, Cm, ×2, 14.81, +58.1, left the framework
K Au Ag Ag Tl Au K Au Ag Ag Tl Au, Pm, ×1, 15.33, +56.1, left the framework
Tl Tl Ag Au Au K Au Ag Ag Au Ag K, ×4, 15.54, +58.4, left the framework
Ag Au Ag Ag Tl Au K Tl K Ag Au Au, ×4, 15.61, +59.8
Tl K Ag Ag Au Au Tl K Ag Ag Au Au, Pm, ×1, 14.99, +53.6
Au Tl Ag Ag Tl Au K Au Ag Ag K Au, ×4, 15.65, +59.7, left the framework
Au Ag Tl Tl K Au Au Ag Ag Au Ag K, ×4, 14.70, +57.1, left the framework
Tl K Ag Ag Au K Au Au Ag Ag Tl Au, ×4, 15.54, +59.1, left the framework
Ag Au Tl Ag Au Au K K Ag Ag Tl Au, ×4, 15.60, +56.3
K Tl Ag Ag Au Au K Tl Ag Ag Au Au, Pm, ×1, 15.01, +53.3
Au Au Ag Ag Au K Au Tl Ag Ag Tl K, ×4, 15.51, +54.2, left the framework
Tl Tl Ag Au Au K Au Ag Ag Ag Au K, Cm, ×2, 15.32, +53.4, left the framework
Tl Ag Ag Au Au K Au Au Ag Ag Tl K, ×4, 15.71, +52.0, left the framework
Tl Ag Ag Ag Au Tl Au Ag K K Au Au, ×4, 15.31, +60.1, left the framework
Au Au Ag Au K Tl Ag Tl Ag Ag K Au, ×4, 15.18, +59.8, left the framework
Au K Tl Ag Au Tl Au Ag Ag Ag Au K, ×4, 15.39, +54.4, left the framework
Tl Au Ag Au Tl K Au Au Ag Ag K Ag, ×4, 15.55, +56.5, left the framework
Au Ag Au Ag Au K Au Tl Ag Ag Tl K, ×4, 15.42, +57.2, left the framework
Tl Au Ag K K Au Tl Au Ag Ag Ag Au, ×4, 14.81, +57.0, left the framework
Au Ag Ag Au Au K Au Ag Tl Ag Tl K, ×4, 15.67, +53.0, left the framework
Tl Tl Ag Ag K Au Au Au Ag Ag K Au, Cm, ×2, 15.71, +58.0, left the framework
Au Ag Ag Au Ag Tl Au Tl K K Ag Au, ×4, 14.76, +59.2, left the framework
Tl K Ag Ag Au Au Au Ag K Ag Tl Au, ×4, 15.42, +57.4, left the framework
Au K Ag Tl Au K Au Ag Ag Au Tl Ag, ×4, 15.13, +58.3, left the framework
Au Ag K Au Ag Tl Au Ag Tl Au K Ag, ×4, 14.95, +60.1, left the framework
Tl Au Ag Ag K Au Tl Au Ag Ag K Au, Pm, ×1, 14.98, +52.2, left the framework
Au Ag Ag Au Ag Tl Au Tl K Ag K Au, ×4, 14.66, +58.5, left the framework
Ag Au Tl Ag Au Au K Tl Ag Ag K Au, ×4, 15.59, +58.2, left the framework
Au Tl Ag Au Au K Tl Ag Ag Ag Au K, Cm, ×2, 15.54, +59.1, left the framework
Au Tl Au Ag Au K Au Ag Ag Ag Tl K, ×4, 15.46, +59.3, left the framework
Ag Au Ag K K Tl Tl Ag Ag Au Au Au, ×4, 15.23, +59.4, left the framework
Au Ag Tl Ag Au K Au K Ag Ag Au Tl, ×4, 15.37, +54.8, left the framework
Ag Au Ag Au Au K Ag Au Tl Ag Tl K, ×4, 16.15, +58.1, left the framework
Au Au Ag Au Tl K Tl Ag Ag Ag Au K, ×4, 15.55, +60.1, left the framework
Au Ag Ag Au Au K Au Ag Ag K Tl Tl, ×4, 15.39, +57.3, left the framework
Tl Ag Ag Au Au K Au Ag Ag Au Tl K, ×4, 15.52, +51.7, left the framework
Au Ag Ag Ag Au K Au Ag Tl Au Tl K, ×4, 15.66, +57.8, left the framework
Tl Ag Ag Tl Au K Au Ag Ag Au Au K, Cm, ×2, 15.15, +54.8, left the framework
Au Au Ag Ag Au Tl Tl Au K Ag Ag K, ×4, 15.56, +58.7, left the framework
K Ag Tl Au Au K Au Ag Ag Ag Au Tl, ×4, 15.83, +59.7, left the framework
Au Tl Ag Au Ag K Tl Au Ag Au Ag K, Cm, ×2, 15.61, +57.2, left the framework
Au Ag Ag Ag Au Tl Au Tl Ag K Au K, ×4, 15.29, +60.1, left the framework
Au Au Tl Ag Ag K Au Au Ag Ag Tl K, ×4, 15.23, +57.5, left the framework
K Ag Ag Ag Au Au Au Tl K Ag Tl Au, ×4, 15.42, +59.4
Au Au Ag Ag Tl K Au Ag Ag Au Tl K, Cm, ×2, 15.48, +58.3, left the framework
Au Ag K Ag Tl Tl Au Ag K Ag Au Au, Cm, ×2, 14.91, +58.7, left the framework
Ag Au Ag Tl K Au Tl Au Ag Ag K Au, Cm, ×2, 15.11, +54.5, left the framework
Tl Tl Ag Ag Au K Au Au Ag Ag K Au, ×4, 15.87, +60.0, left the framework
Au Ag Ag Au Au K Au Tl Ag Ag Tl K, ×4, 15.44, +56.6, left the framework
Au Ag Ag Au Au K Tl Ag Ag Au K Tl, ×4, 15.40, +58.7, left the framework
Au Tl Tl Ag Au K Au Ag Ag Ag Au K, Cm, ×2, 15.23, +50.8, left the framework
Au Ag Ag Au Tl K Au Ag Ag Au K Tl, Cm, ×2, 15.20, +59.0, left the framework
Au Ag Ag Ag Au K Au Au Ag Tl Tl K, ×4, 15.20, +57.9, left the framework
Au Au Tl Ag Tl K Au Ag Ag Ag Au K, ×4, 15.64, +53.8, left the framework
Ag Ag Tl Au Au K Au Ag Ag Au Tl K, ×4, 15.43, +57.1, left the framework
Au K Ag Ag Au Tl Au K Ag Ag Au Tl, Pm, ×1, 15.09, +52.6, left the framework
Tl Ag Ag Au Au K Tl Ag Ag Au Au K, Pm, ×1, 15.11, +56.5, left the framework
Au Ag K Ag Au K Au Ag Ag Au Tl Tl, ×4, 15.75, +56.2, left the framework
Au Ag Ag Ag Au K Tl K Ag Au Au Tl, ×4, 14.97, +56.5, left the framework
Au K Ag Au Au Tl Au Ag Ag Ag K Tl, ×4, 15.57, +60.0, left the framework
Au Au Ag Au K Tl Au Ag Ag Ag K Tl, Cm, ×2, 15.36, +59.2, left the framework
Au Tl Ag Au Au K Au Ag Ag Ag Tl K, ×4, 15.59, +58.8, left the framework
Au K Ag Au Au K Au Ag Ag Ag Tl Tl, ×4, 15.58, +59.0, left the framework
Au Ag Ag Ag Au K Au Tl Ag Tl Au K, Cm, ×2, 15.21, +59.8, left the framework
Au Au Tl Ag Tl Au Ag K Ag Ag Au K, ×4, 15.57, +60.1, left the framework
Au Ag Tl Ag Au K Au Tl Ag Ag Au K, Cm, ×2, 15.28, +52.3, left the framework
Au Ag Ag Tl Au K Au Au Ag Ag Tl K, ×4, 15.22, +57.5, left the framework
Tl Ag Ag Au Au K K Ag Ag Au Au Tl, ×4, 15.02, +58.3, left the framework
Au Au Ag Au Tl K Au Ag Ag Ag Tl K, Cm, ×2, 15.47, +58.9, left the framework
Tl Ag Ag Ag Au K Au Au Ag Au K Tl, ×4, 15.49, +58.3, left the framework
K Ag Tl Ag Au Au K Ag Tl Ag Au Au, Pm, ×1, 14.92, +59.1
Tl Ag Ag Au Au K Au Ag Tl Ag Au K, Cm, ×2, 15.56, +56.4, left the framework
Tl K Ag Au Au K Au Ag Ag Au Tl Ag, ×4, 15.53, +56.1, left the framework
Au Ag K Ag Tl Tl Au Ag Au Ag Au K, ×4, 14.96, +58.4, left the framework
Au Ag Ag Au Au K Ag K Ag Au Tl Tl, ×4, 15.65, +58.3, left the framework
Tl Ag Ag K Au Au Au Ag Ag Au Tl K, ×4, 15.64, +58.4, left the framework
Au Ag Ag K Au Tl Tl Ag Ag K Au Au, ×4, 15.62, +57.9, left the framework
Au Au Ag K Ag Au Ag Tl Tl K Ag Au, Cm, ×2, 15.63, +59.3, left the framework
Au Au Ag Ag K Tl Au Au Ag Ag K Tl, Pm, ×1, 15.22, +60.1, left the framework
Tl K Ag Ag Au Au Au K Ag Ag Tl Au, ×4, 15.45, +57.5
Au Ag Tl Ag Au K Au Ag Ag Tl Au K, Cm, ×2, 15.38, +57.1, left the framework
Au Ag K Ag Au K Au Ag Ag Tl Tl Au, ×4, 15.10, +60.1, left the framework
Au Ag Ag Au Tl K Au Ag Ag Tl K Au, ×4, 14.65, +53.0, left the framework
Au Ag Tl Tl Au K Au Ag Ag Ag Au K, Cm, ×2, 15.56, +58.9, left the framework
Au Tl K Ag Au K Au Ag Ag Ag Au Tl, ×4, 15.23, +56.5, left the framework
Tl Ag Ag Au Au K Au Ag Tl Au Ag K, ×4, 15.54, +59.6, left the framework
Au Tl Ag Ag Au K Au Tl Ag Ag Au K, Pm, ×1, 15.17, +52.2, left the framework
Tl Au Ag Au Au K Au Ag Ag Ag Tl K, ×4, 15.70, +53.7, left the framework
Ag Au Ag Au K Au Tl Au Ag Ag K Tl, ×4, 14.92, +58.8, left the framework
Au Ag Ag Au K Tl Au Au Ag Tl Ag K, ×4, 14.74, +58.1, left the framework
Au Ag Ag Au Au Tl Au Ag Ag Tl K K, ×4, 15.39, +58.9, left the framework
Au Ag Tl Au Au Tl Au Ag Ag Ag K K, ×4, 15.60, +57.3, left the framework
Tl K Tl Ag Au Au Au K Ag Ag Ag Au, ×4, 15.50, +59.5
Au Ag Ag Tl Au K Au Ag Ag Au Tl K, ×4, 15.66, +57.4, left the framework

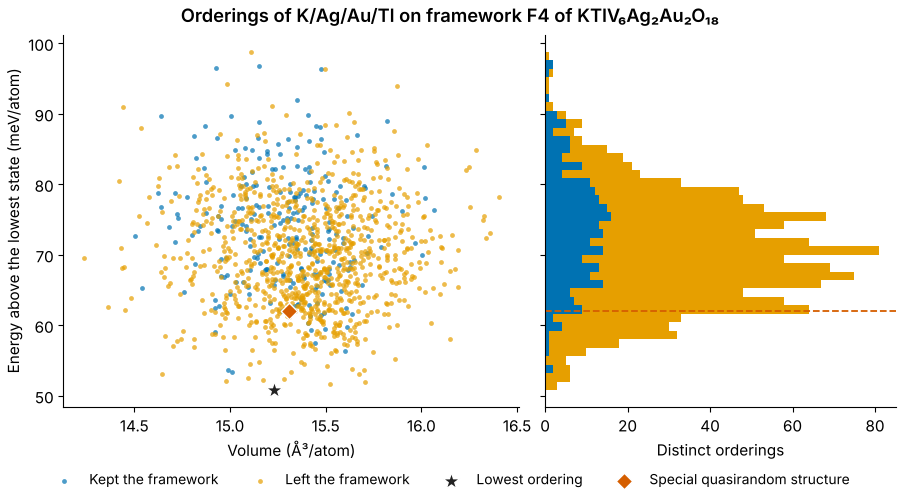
A sample of 1,203 orderings of K/Ag/Au/Tl in the 60-atom cell of framework F4, weighted towards low energies, lies from +50.8 to +98.8 meV/atom once relaxed. The special quasirandom structure lies at +62.1. In 961 the atoms left the framework.
